# Polymorphs under pressure: BaTi12Zn4, polymorph F1

DFT here is VASP in r²SCAN+rVV10.

BaTi12Zn4 is treated as an alloy, with no charges.

## The polymorphs of BaTi12Zn4 under pressure

Pressure favours the denser polymorph, since its free energy rises at a rate equal to its volume. All are counted from F1, which has the lowest free energy at 300 K among those calculated in DFT, though it need not have the lowest static energy. To first order, one that lies ΔF above it and differs in volume by ΔV overtakes it at P = −ΔF/ΔV, where one GPa times one Å³ is 6.2415 meV. The static energy ΔE gives a second estimate, without vibrations or the orderings' entropy.

No new runs are needed for this. A static energy is that of the polymorph's lowest state, as it was relaxed for the ranking in r²SCAN+rVV10, with no spin–orbit coupling, and a volume is the mean over its states by their shares at 300 K. The free energies are those of the polymorphs' ranking, which adds the learned potential's harmonic vibrations and the orderings' entropy to DFT's energies. A relaxation settles a volume only roughly, so a ΔV within a chosen 0.5%, here 0.094 Å³/atom, is taken to leave the crossing unresolved.

| polymorph | volume (Å³/atom) | ΔV (Å³/atom) | ΔF at 300 K (meV/atom) | static ΔE (meV/atom) | crossing at 300 K (GPa) | static crossing (GPa) |
| --- | --- | --- | --- | --- | --- | --- |
| F1 | 18.779 | 0.000 | 0.00 | 0.00 | — | — |
| F2 | 18.818 | +0.039 | +0.97 | +1.43 | unresolved | unresolved |
| F3 | 18.829 | +0.050 | +2.12 | +2.32 | unresolved | unresolved |
| S112 | 18.666 | -0.113 | +14.52 | +13.49 | above 10.5 | above 10.5 |
| S688 | 18.237 | -0.542 | +30.33 | +30.30 | 8.97 | 8.96 |

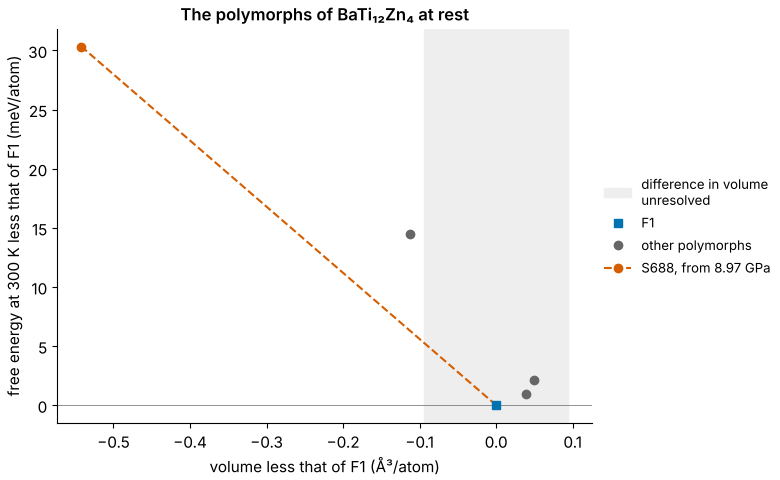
Each polymorph's free energy at 300 K against its static volume, both counted from those of F1. Pressure favours the points to the left. A dashed line leads to each polymorph that takes over, and its steepness is proportional to the pressure at which it does.

First order neglects that two polymorphs may compress differently, so it holds only at a pressure that is small beside the bulk modulus. That of F1, as Reuss's bound from its elastic tensor, is 52.3 GPa, and the order is followed to a fifth of it, 10.5 GPa. At 300 K, S688 takes over from F1 at 30.33/(0.542 × 6.2415) = 8.97 GPa. Moving their difference in volume by 0.094 either way makes that 7.64 to above 10.5 GPa, and each meV per atom of error in their free energies moves it by 0.30 GPa. Allowing for a volume that is up to 0.094 Å³/atom smaller than calculated, F2 and F3 might overtake F1 below 8.97 GPa.

### How far to trust it

The thermal terms are the learned potential's and harmonic, which is poor for a polymorph with soft modes, and nothing here measures their error. The volumes are static ones at rest, so thermal expansion is left out. Only polymorphs that were calculated in DFT are compared, so a denser one that is high at rest would be missed, and so would decomposition into other compounds. A takeover at over about a twelfth of the bulk modulus can be far off in first order, or not happen at all. The less dense polymorph is often the softer, so the difference in volume shrinks under pressure, which no range here covers.
